# Isotope shifts of the vibrations: MnSnN6O18, polymorph S1

The nominal charges in MnSnN6O18 are Mn +4, Sn +2, N +5 and O -2.

The modes are from r²SCAN+rVV10 with a Hubbard U of 3.92 eV on Mn, in our DFT code. The log of the vibrations tells of the spins and the U.

Changing an isotope changes the masses and leaves the force constants alone, so the shifts show which atoms each line belongs to. The dynamical matrix was built again from the force constants that were calculated for the vibrations at Γ, with each of the elements below in turn given another mass, and modes were paired by the overlap of their eigenvectors. A star marks a pair whose squared overlap is under 0.7, where the new mass mixes neighbouring modes and the shift means little. The masses are physical constants.

| Element | Usual mass (amu) | Substituted mass (amu) |
| --- | --- | --- |
| N | 14.007 | 15.000 |
| O | 15.999 | 17.999 |
| Sn | 118.710 | 123.905 |

| cm⁻¹ | Symmetry | N's share (%), and shift with ¹⁵N (cm⁻¹) | O's share (%), and shift with ¹⁸O (cm⁻¹) | Sn's share (%), and shift with ¹²⁴Sn (cm⁻¹) |
| --- | --- | --- | --- | --- |
| 69.5 | E | 14, -0.34 | 83, -3.36 | 2, -0.02 |
| 76.4 | A | 7, -0.19 | 66, -2.98 | 2, -0.03 |
| 77.7 | E | 14, -0.39 | 80, -3.60 | 3, -0.05 |
| 88.8 | A | 8, -0.27 | 49, -2.61 | 29, -0.57 |
| 107.2 | A | 5, -0.21 | 85, -5.24 | 3, -0.08 |
| 109.7 | E | 13, -0.50 | 74, -4.82 | 9, -0.22 |
| 118.9 | E | 7, -0.27 | 87, -5.92 | 1, -0.03 |
| 120.1 | A | 12, -0.48 | 82, -5.71 | 5, -0.13 |
| 132.8 | A | 9, -0.42 | 83, -6.30 | 8, -0.21 |
| 135.1 | E | 8, -0.40 | 69, -5.48 | 1, -0.04 |
| 153.6 | A | 14, -0.76 | 80, -7.13 | 3, -0.11 |
| 159.4 | E | 11, -0.64 | 73, -6.77 | 16, -0.54 |
| 165.3 | A | 18, -1.03 | 77, -7.38 | 0, 0.00 |
| 173.2 | E | 8, -0.48 | 71, -7.06 | 2, -0.08 |
| 194.9 | E | 7, -0.51 | 77, -8.70 | 14, -0.58 |
| 205.8 | A | 8, -0.57 | 86, -10.17 | 0, -0.01 |
| 208.1 | E | 7, -0.51 | 85, -10.02 | 8, -0.33 |
| 223.9 | A | 7, -0.52 | 93, -11.94 | 0, -0.02 |
| 227.4 | E | 11, -0.84 | 85, -11.14 | 0, -0.02 |
| 261.0 | A | 9, -0.86 | 65, -9.79 | 1, -0.06 |
| 278.8 | E | 11, -1.04 | 66, -10.45 | 0, -0.02 |
| 283.4 | A | 13, -1.30 | 83, -13.50 | 3, -0.16 |
| 339.3 | E | 4, -0.50 | 91, -17.71 | 0, -0.01 |
| 364.5 | A | 9, -1.14 | 91, -19.09 | 0, 0.00 |
| 372.3 | A | 4, -0.56 | 72, -15.19 | 22, -1.69 |
| 384.0 | E | 6, -0.86 | 73, -16.00 | 20, -1.61 |
| 698.0 | A | 10, -2.65 | 90, -36.43 | 0, 0.00 |
| 704.5 | E | 11, -2.93 | 89, -36.71 | 0, -0.02 |
| 705.1 | A | 11, -3.06 | 88, -36.37 | 0, -0.05 |
| 710.0 | E | 10, -2.72 | 90, -37.24 | 0, -0.02 |
| 726.8 | E | 10, -2.84 | 90, -38.04 | 0, -0.02 |
| 726.9 | A | 10, -2.79 | 90, -38.19 | 0, -0.06 |
| 740.7 | A | 8, -2.37 | 91, -39.34 | 0, -0.04 |
| 742.2 | E | 8, -2.28 | 92, -39.60 | 0, -0.06 |
| 797.1 | A | 67, -17.53 | 33, -13.57 | 0, -0.01 |
| 797.6 | A | 68, -17.49 | 32, -13.24 | 0, -0.03 |
| 799.2 | E | 67, -17.37 | 33, -13.85 | 0, -0.03 |
| 800.1 | E | 66, -17.09 | 33, -13.84 | 0, -0.01 |
| 965.8 | E | 32, -10.89 | 68, -39.41 | 0, 0.00 |
| 974.7 | A | 30, -10.53 | 70, -40.55 | 0, 0.00 |
| 994.5 | E | 24, -8.57 | 76, -44.91 | 0, 0.00 |
| 1031.9 | A | 14, -5.12 | 86, -51.91 | 0, 0.00 |
| 1241.9 | A | 52, -21.21 | 48, -32.04 | 0, -0.04 |
| 1243.3 | E | 57, -23.16 | 43, -28.70 | 0, -0.03 |
| 1262.2 | E | 48, -19.83 | 52, -35.19 | 0, -0.03 |
| 1329.6 | A | 59, -25.65 | 41, -29.80 | 0, 0.00 |
| 1591.6 | A | 65, -34.72 | 35, -30.48 | 0, 0.00 |
| 1593.3 | E | 65, -34.42 | 35, -31.09 | 0, -0.01 |
| 1608.1 | E | 66, -35.34 | 34, -30.37 | 0, 0.00 |
| 1647.1 | A | 67, -36.56 | 33, -30.66 | 0, 0.00 |

For a small change of mass, or a mode that the element dominates, and unless the mode mixes with a near one of its own symmetry, a shift is close to ω[√(1 − s(1 − m/m′)) − 1], where m and m′ are the two masses and s is the element's share of the kinetic energy. That is exact for a diatomic molecule, and for any mode to first order in the change of mass. For the mode at 1032 cm⁻¹ (A) with ¹⁸O that is 1031.9 × [√(1 − 0.863 × 0.1111) − 1] = -50.74 cm⁻¹, against -51.91 from the whole matrix. The shifts are harmonic, and leave out the change of volume and the disorder of a mixture of isotopes.

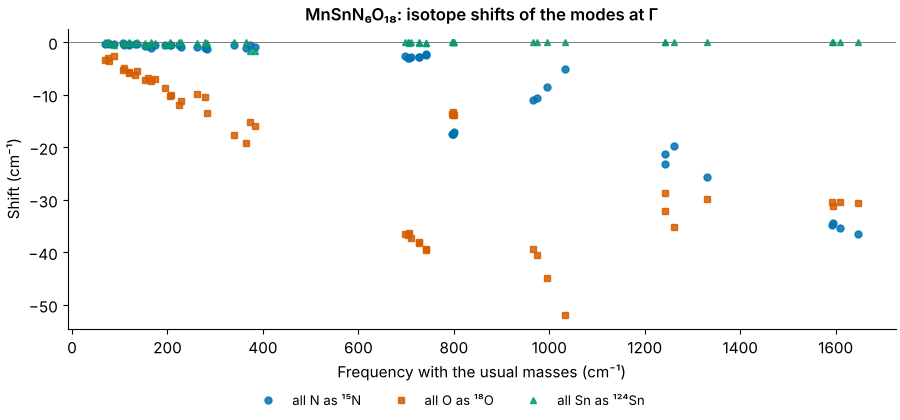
How far each real mode at Γ of polymorph S1 of MnSnN6O18 moves when all atoms of one element are given another isotope's mass.
